# Thermoelectric transport: LiAgH2O2, polymorph S2

The bands are VASP's, in r²SCAN, with a Hubbard U where the polymorph has one.

The nominal charges in LiAgH2O2 are Li +1, Ag +1, H +1 and O -2.

## Thermoelectric transport in LiAgH2O2 (S2)

The values are those of state S2, which stands for the polymorph. The bands, and any rates of scattering, are those of the calculation of the carriers.

### From the bands alone

The Seebeck coefficient S is the mean entropy that a carrier takes with it, over its charge. It depends on how the time between collisions changes with energy, and not on its size, so with few carriers, all of one kind, the bands nearly settle it. Rigid bands are filled to each doping. Two simple models show how much it hangs on the scattering: one time for all carriers, and a rate in proportion to the density of states, as sound waves give. σ/τ is the conductivity for each second of that one time. A mean S is tr(σS)/tr σ, in which each direction counts by its conductivity, so off-diagonal terms can put it outside the three entries shown. The second model's rate can turn the sign of S, which is that model's doing and no prediction. Where heat excites about as many carriers as the doping gives, electrons and holes cancel in S, which then hangs on the gap and on the ratio of their times.

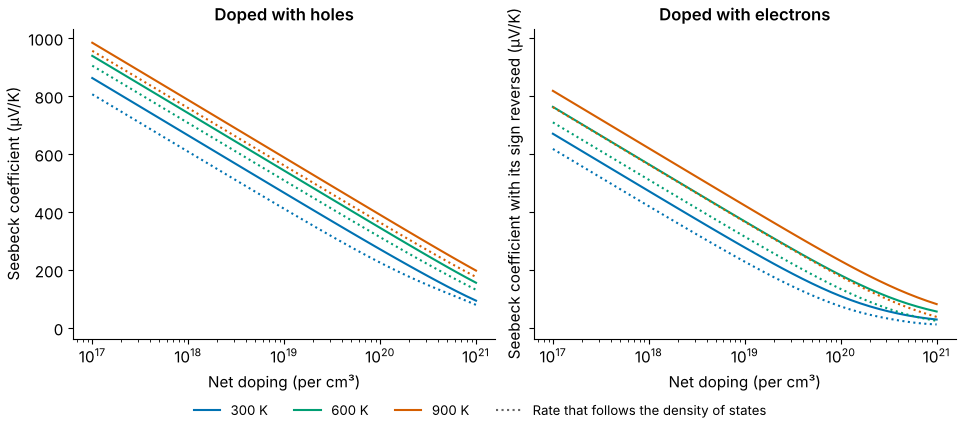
The Seebeck coefficient of LiAgH2O2 (S2) from its bands alone, for grains side by side. Solid lines give every carrier the same time between collisions, and dotted ones a rate of scattering in proportion to the density of states.

With holes, BoltzTraP2's sums give the following, with S in μV/K:

| T (K) | Net doping per cm³ | Fermi level into the band (eV) | S xx | S yy | S zz | Mean S | Mean S in the second model | σ/τ (S/(m s)) |
| --- | --- | --- | --- | --- | --- | --- | --- | --- |
| 300 | 10¹⁷ | −0.192 | +861 | +868 | +836 | +862 | +806 | 1.78×10¹⁵ |
| 300 | 3×10¹⁷ | −0.164 | +766 | +774 | +742 | +768 | +712 | 5.35×10¹⁵ |
| 300 | 10¹⁸ | −0.133 | +663 | +670 | +638 | +664 | +608 | 1.78×10¹⁶ |
| 300 | 3×10¹⁸ | −0.104 | +568 | +576 | +544 | +570 | +514 | 5.35×10¹⁶ |
| 300 | 10¹⁹ | −0.073 | +465 | +472 | +440 | +466 | +411 | 1.78×10¹⁷ |
| 300 | 3×10¹⁹ | −0.043 | +371 | +378 | +347 | +372 | +319 | 5.33×10¹⁷ |
| 300 | 10²⁰ | −0.009 | +270 | +276 | +249 | +271 | +225 | 1.76×10¹⁸ |
| 300 | 3×10²⁰ | +0.028 | +180 | +186 | +169 | +183 | +151 | 5.16×10¹⁸ |
| 300 | 10²¹ | +0.088 | +86 | +97 | +102 | +94 | +79 | 1.60×10¹⁹ |
| 600 | 10¹⁷ | −0.442 | +921 | +946 | +952 | +939 | +905 | 1.61×10¹⁵ |
| 600 | 3×10¹⁷ | −0.385 | +826 | +852 | +859 | +845 | +811 | 4.83×10¹⁵ |
| 600 | 10¹⁸ | −0.323 | +722 | +749 | +756 | +741 | +707 | 1.61×10¹⁶ |
| 600 | 3×10¹⁸ | −0.266 | +628 | +654 | +662 | +646 | +612 | 4.83×10¹⁶ |
| 600 | 10¹⁹ | −0.203 | +524 | +550 | +558 | +543 | +509 | 1.61×10¹⁷ |
| 600 | 3×10¹⁹ | −0.146 | +429 | +456 | +464 | +448 | +415 | 4.82×10¹⁷ |
| 600 | 10²⁰ | −0.081 | +326 | +353 | +363 | +345 | +313 | 1.60×10¹⁸ |
| 600 | 3×10²⁰ | −0.018 | +231 | +260 | +275 | +252 | +223 | 4.73×10¹⁸ |
| 600 | 10²¹ | +0.068 | +127 | +164 | +191 | +156 | +131 | 1.51×10¹⁹ |
| 900 | 10¹⁷ | −0.709 | +948 | +992 | +1033 | +984 | +956 | 1.50×10¹⁵ |
| 900 | 3×10¹⁷ | −0.624 | +853 | +898 | +940 | +890 | +862 | 4.50×10¹⁵ |
| 900 | 10¹⁸ | −0.531 | +749 | +794 | +837 | +786 | +759 | 1.50×10¹⁶ |
| 900 | 3×10¹⁸ | −0.446 | +655 | +699 | +743 | +692 | +664 | 4.51×10¹⁶ |
| 900 | 10¹⁹ | −0.352 | +551 | +596 | +639 | +588 | +561 | 1.50×10¹⁷ |
| 900 | 3×10¹⁹ | −0.266 | +456 | +501 | +545 | +494 | +466 | 4.50×10¹⁷ |
| 900 | 10²⁰ | −0.171 | +352 | +398 | +442 | +390 | +363 | 1.50×10¹⁸ |
| 900 | 3×10²⁰ | −0.080 | +257 | +304 | +351 | +297 | +271 | 4.45×10¹⁸ |
| 900 | 10²¹ | +0.034 | +151 | +205 | +258 | +198 | +176 | 1.44×10¹⁹ |

With four different tenths of the k-points left out of the fit, the mean S at 300 K and 10¹⁹ holes per cm³ is +466.4, +465.8, +466.2 and +466.7.

With electrons, BoltzTraP2's sums give the following, with S in μV/K:

| T (K) | Net doping per cm³ | Fermi level into the band (eV) | S xx | S yy | S zz | Mean S | Mean S in the second model | σ/τ (S/(m s)) |
| --- | --- | --- | --- | --- | --- | --- | --- | --- |
| 300 | 10¹⁷ | −0.137 | −670 | −669 | −669 | −670 | −617 | 4.14×10¹⁵ |
| 300 | 3×10¹⁷ | −0.108 | −576 | −574 | −575 | −575 | −523 | 1.24×10¹⁶ |
| 300 | 10¹⁸ | −0.077 | −473 | −471 | −471 | −472 | −420 | 4.14×10¹⁶ |
| 300 | 3×10¹⁸ | −0.047 | −379 | −377 | −377 | −378 | −327 | 1.24×10¹⁷ |
| 300 | 10¹⁹ | −0.013 | −278 | −276 | −276 | −277 | −228 | 4.13×10¹⁷ |
| 300 | 3×10¹⁹ | +0.024 | −191 | −189 | −189 | −190 | −146 | 1.23×10¹⁸ |
| 300 | 10²⁰ | +0.083 | −110 | −108 | −108 | −109 | −74 | 3.98×10¹⁸ |
| 300 | 3×10²⁰ | +0.178 | −59 | −57 | −58 | −59 | −33 | 1.13×10¹⁹ |
| 300 | 10²¹ | +0.371 | −28 | −32 | −27 | −29 | −12 | 3.23×10¹⁹ |
| 600 | 10¹⁷ | −0.329 | −763 | −761 | −761 | −763 | −709 | 3.94×10¹⁵ |
| 600 | 3×10¹⁷ | −0.272 | −669 | −666 | −666 | −668 | −615 | 1.18×10¹⁶ |
| 600 | 10¹⁸ | −0.210 | −565 | −562 | −563 | −565 | −511 | 3.94×10¹⁶ |
| 600 | 3×10¹⁸ | −0.152 | −471 | −468 | −468 | −470 | −417 | 1.18×10¹⁷ |
| 600 | 10¹⁹ | −0.088 | −368 | −365 | −366 | −368 | −315 | 3.93×10¹⁷ |
| 600 | 3×10¹⁹ | −0.025 | −277 | −274 | −274 | −276 | −225 | 1.17×10¹⁸ |
| 600 | 10²⁰ | +0.057 | −182 | −180 | −180 | −182 | −134 | 3.83×10¹⁸ |
| 600 | 3×10²⁰ | +0.164 | −110 | −109 | −108 | −110 | −68 | 1.09×10¹⁹ |
| 600 | 10²¹ | +0.363 | −56 | −60 | −55 | −56 | −24 | 3.18×10¹⁹ |
| 900 | 10¹⁷ | −0.544 | −819 | −817 | −816 | −818 | −762 | 3.74×10¹⁵ |
| 900 | 3×10¹⁷ | −0.459 | −724 | −722 | −721 | −724 | −667 | 1.12×10¹⁶ |
| 900 | 10¹⁸ | −0.366 | −621 | −619 | −618 | −620 | −563 | 3.74×10¹⁶ |
| 900 | 3×10¹⁸ | −0.280 | −526 | −524 | −523 | −525 | −469 | 1.12×10¹⁷ |
| 900 | 10¹⁹ | −0.185 | −423 | −421 | −420 | −422 | −366 | 3.73×10¹⁷ |
| 900 | 3×10¹⁹ | −0.095 | −330 | −328 | −327 | −329 | −274 | 1.11×10¹⁸ |
| 900 | 10²⁰ | +0.014 | −232 | −231 | −229 | −231 | −177 | 3.65×10¹⁸ |
| 900 | 3×10²⁰ | +0.139 | −151 | −151 | −148 | −150 | −100 | 1.05×10¹⁹ |
| 900 | 10²¹ | +0.348 | −82 | −86 | −81 | −82 | −38 | 3.09×10¹⁹ |

With four different tenths of the k-points left out of the fit, the mean S at 300 K and 10¹⁹ electrons per cm³ is −277.4, −277.4, −277.3 and −277.3.

### With calculated scattering

The power factor S²σ needs the time between collisions, which the calculation of the mobility gave state by state. The figure of merit is zT = S²σT/(κₑ + κₗ), where κₑ is the heat that the carriers conduct and κₗ the lattice's. The means are for grains side by side, which is the most that a polycrystal can conduct. In their Seebeck coefficient each direction counts by its conductivity, whereas AMSET's printout, shown with the mobility, has the plain mean. By convention here, the highest power factor is sought only where the Seebeck coefficient is at least 100 μV/K in size, and the highest zT at any doping. L = κₑ/σT is the Lorenz number, which tends to π²k²/3e² in a metal. The lattice's conductivity is the polymorph's mean from its phonons in the learned potential, with that calculation's limits, which grow when it is hot: 4.1 W/(m K) at 300 K, 2.3 W/(m K) at 600 K and 1.8 W/(m K) at 900 K.

With holes at 300 K, the tensors that AMSET returned give:

| Holes per cm³ | σ (S/cm) | S (μV/K) | S²σ (μW/(cm K²)) | κₑ (W/(m K)) | L (10⁻⁸ V²/K²) | zT |
| --- | --- | --- | --- | --- | --- | --- |
| 3×10¹⁷ | 0.349 | +712 | 0.177 | 1.20×10⁻⁴ | 1.15 | 0.0013 |
| 10¹⁸ | 1.03 | +614 | 0.389 | 3.75×10⁻⁴ | 1.21 | 0.0029 |
| 3×10¹⁸ | 2.70 | +526 | 0.748 | 0.00105 | 1.29 | 0.0055 |
| 10¹⁹ | 7.93 | +427 | 1.44 | 0.00328 | 1.38 | 0.011 |
| 3×10¹⁹ | 22.6 | +332 | 2.49 | 0.00967 | 1.43 | 0.018 |
| 10²⁰ | 74.0 | +229 | 3.87 | 0.0324 | 1.46 | 0.028 |
| 3×10²⁰ | 198 | +148 | 4.34 | 0.0933 | 1.57 | 0.031 |
| 10²¹ | 506 | +83 | 3.51 | 0.274 | 1.80 | 0.024 |

The power factor peaks, between those rows, at 4.34 μW/(cm K²), with 2.8×10²⁰ holes per cm³ and S = +153 μV/K. The coarser mesh gives 4.43. The figure of merit peaks, between those rows, at 0.0314, with 2.4×10²⁰ holes per cm³ and S = +162 μV/K. The coarser mesh gives 0.0321. The best row has zT = 4.34×10⁻⁴ W/(m K²) × 300 K / (0.0933 + 4.06) W/(m K) = 0.031.

With holes at 600 K, the tensors that AMSET returned give:

| Holes per cm³ | σ (S/cm) | S (μV/K) | S²σ (μW/(cm K²)) | κₑ (W/(m K)) | L (10⁻⁸ V²/K²) | zT |
| --- | --- | --- | --- | --- | --- | --- |
| 3×10¹⁷ | 0.110 | +817 | 0.0736 | 1.07×10⁻⁴ | 1.62 | 0.0019 |
| 10¹⁸ | 0.353 | +717 | 0.182 | 3.43×10⁻⁴ | 1.62 | 0.0047 |
| 3×10¹⁸ | 1.01 | +626 | 0.395 | 9.89×10⁻⁴ | 1.64 | 0.010 |
| 10¹⁹ | 3.13 | +527 | 0.871 | 0.00312 | 1.66 | 0.022 |
| 3×10¹⁹ | 8.84 | +436 | 1.68 | 0.00896 | 1.69 | 0.043 |
| 10²⁰ | 28.2 | +333 | 3.13 | 0.0291 | 1.72 | 0.079 |
| 3×10²⁰ | 81.9 | +240 | 4.73 | 0.0867 | 1.76 | 0.12 |
| 10²¹ | 248 | +152 | 5.70 | 0.280 | 1.88 | 0.13 |

The power factor is highest at an end of the range that counts, where it is 5.70 μW/(cm K²), with 1.0×10²¹ holes per cm³ and S = +152 μV/K. The coarser mesh gives 5.79. The figure of merit peaks, between those rows, at 0.133, with 7.6×10²⁰ holes per cm³ and S = +170 μV/K. The coarser mesh gives 0.135. The best row has zT = 5.70×10⁻⁴ W/(m K²) × 600 K / (0.280 + 2.34) W/(m K) = 0.13.

With holes at 900 K, the tensors that AMSET returned give:

| Holes per cm³ | σ (S/cm) | S (μV/K) | S²σ (μW/(cm K²)) | κₑ (W/(m K)) | L (10⁻⁸ V²/K²) | zT |
| --- | --- | --- | --- | --- | --- | --- |
| 3×10¹⁷ | 0.0645 | +881 | 0.0501 | 1.04×10⁻⁴ | 1.78 | 0.0025 |
| 10¹⁸ | 0.211 | +780 | 0.128 | 3.32×10⁻⁴ | 1.75 | 0.0064 |
| 3×10¹⁸ | 0.617 | +687 | 0.291 | 9.69×10⁻⁴ | 1.74 | 0.014 |
| 10¹⁹ | 1.97 | +587 | 0.679 | 0.00310 | 1.75 | 0.034 |
| 3×10¹⁹ | 5.64 | +495 | 1.38 | 0.00890 | 1.75 | 0.068 |
| 10²⁰ | 17.9 | +393 | 2.77 | 0.0286 | 1.77 | 0.14 |
| 3×10²⁰ | 52.2 | +299 | 4.68 | 0.0847 | 1.80 | 0.22 |
| 10²¹ | 166 | +203 | 6.87 | 0.280 | 1.87 | 0.29 |

The power factor is highest at an end of the range that counts, where it is 6.87 μW/(cm K²), with 1.0×10²¹ holes per cm³ and S = +203 μV/K. The coarser mesh gives 7.00. The figure of merit is highest at an end of the range that counts, where it is 0.295, with 1.0×10²¹ holes per cm³ and S = +203 μV/K. The coarser mesh gives 0.299. The best row has zT = 6.87×10⁻⁴ W/(m K²) × 900 K / (0.280 + 1.82) W/(m K) = 0.29.

With electrons at 300 K, the tensors that AMSET returned give:

| Electrons per cm³ | σ (S/cm) | S (μV/K) | S²σ (μW/(cm K²)) | κₑ (W/(m K)) | L (10⁻⁸ V²/K²) | zT |
| --- | --- | --- | --- | --- | --- | --- |
| 3×10¹⁷ | 1.28 | −521 | 0.346 | 4.74×10⁻⁴ | 1.24 | 0.0026 |
| 10¹⁸ | 3.63 | −426 | 0.659 | 0.00147 | 1.35 | 0.0049 |
| 3×10¹⁸ | 9.38 | −339 | 1.08 | 0.00411 | 1.46 | 0.0080 |
| 10¹⁹ | 27.3 | −243 | 1.62 | 0.0131 | 1.59 | 0.012 |
| 3×10¹⁹ | 71.3 | −163 | 1.90 | 0.0375 | 1.75 | 0.014 |
| 10²⁰ | 193 | −98 | 1.86 | 0.111 | 1.91 | 0.013 |
| 3×10²⁰ | 469 | −56 | 1.48 | 0.285 | 2.02 | 0.010 |

The power factor peaks, between those rows, at 1.94 μW/(cm K²), with 4.8×10¹⁹ electrons per cm³ and S = −136 μV/K. The coarser mesh gives 1.95. The figure of merit peaks, between those rows, at 0.0141, with 4.5×10¹⁹ electrons per cm³ and S = −139 μV/K. The coarser mesh gives 0.0142. The best row has zT = 1.90×10⁻⁴ W/(m K²) × 300 K / (0.0375 + 4.06) W/(m K) = 0.014.

With electrons at 600 K, the tensors that AMSET returned give:

| Electrons per cm³ | σ (S/cm) | S (μV/K) | S²σ (μW/(cm K²)) | κₑ (W/(m K)) | L (10⁻⁸ V²/K²) | zT |
| --- | --- | --- | --- | --- | --- | --- |
| 3×10¹⁷ | 0.429 | −634 | 0.173 | 4.55×10⁻⁴ | 1.76 | 0.0044 |
| 10¹⁸ | 1.36 | −535 | 0.391 | 0.00146 | 1.78 | 0.010 |
| 3×10¹⁸ | 3.84 | −446 | 0.765 | 0.00417 | 1.81 | 0.020 |
| 10¹⁹ | 11.8 | −350 | 1.44 | 0.0131 | 1.85 | 0.037 |
| 3×10¹⁹ | 32.8 | −262 | 2.26 | 0.0375 | 1.90 | 0.057 |
| 10²⁰ | 98.4 | −174 | 2.99 | 0.116 | 1.97 | 0.073 |
| 3×10²⁰ | 258 | −108 | 3.01 | 0.316 | 2.04 | 0.068 |

The power factor peaks, between those rows, at 3.12 μW/(cm K²), with 1.8×10²⁰ electrons per cm³ and S = −138 μV/K. The coarser mesh gives 3.14. The figure of merit peaks, between those rows, at 0.0744, with 1.4×10²⁰ electrons per cm³ and S = −152 μV/K. The coarser mesh gives 0.0750. The best row has zT = 2.99×10⁻⁴ W/(m K²) × 600 K / (0.116 + 2.34) W/(m K) = 0.073.

With electrons at 900 K, the tensors that AMSET returned give:

| Electrons per cm³ | σ (S/cm) | S (μV/K) | S²σ (μW/(cm K²)) | κₑ (W/(m K)) | L (10⁻⁸ V²/K²) | zT |
| --- | --- | --- | --- | --- | --- | --- |
| 3×10¹⁷ | 0.242 | −705 | 0.120 | 3.95×10⁻⁴ | 1.81 | 0.0060 |
| 10¹⁸ | 0.790 | −603 | 0.288 | 0.00129 | 1.81 | 0.014 |
| 3×10¹⁸ | 2.30 | −512 | 0.603 | 0.00374 | 1.81 | 0.030 |
| 10¹⁹ | 7.33 | −412 | 1.25 | 0.0120 | 1.82 | 0.061 |
| 3×10¹⁹ | 20.9 | −322 | 2.17 | 0.0346 | 1.84 | 0.11 |
| 10²⁰ | 64.8 | −226 | 3.32 | 0.110 | 1.88 | 0.16 |
| 3×10²⁰ | 175 | −148 | 3.85 | 0.305 | 1.94 | 0.16 |
| 10²¹ | 470 | −80 | 3.02 | 0.847 | 2.00 | 0.10 |

The power factor peaks, between those rows, at 3.85 μW/(cm K²), with 3.2×10²⁰ electrons per cm³ and S = −145 μV/K. The coarser mesh gives 3.85. The figure of merit peaks, between those rows, at 0.167, with 2.0×10²⁰ electrons per cm³ and S = −176 μV/K. The coarser mesh gives 0.167. The best row has zT = 3.85×10⁻⁴ W/(m K²) × 900 K / (0.305 + 1.82) W/(m K) = 0.16.

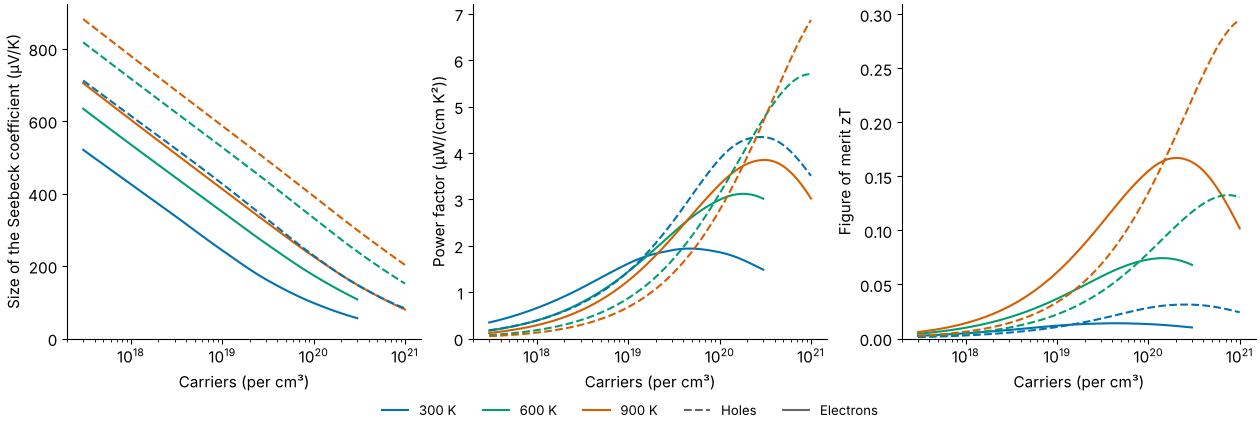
The Seebeck coefficient, power factor and figure of merit of LiAgH2O2 (S2) against doping, for grains side by side, with calculated scattering rates. Each curve ends at 10²¹ per cm³, or sooner where the Fermi level lies too deep in the band for these sums. The free path is too short for the Boltzmann equation for holes at 900 K.

### Limits

The error bar on a Seebeck coefficient from the bands alone is its largest change when a tenth of the k-points is left out of the fit. An error bar on a value with calculated scattering is its change on a coarser mesh. That covers the sampling alone, and not the functional or the model. The holes' coupling to polar phonons is α = 2.2, and AMSET's rates are only of the first order in it, so their mobility from the Boltzmann equation is rough. Along [−2 0 −1] the holes' mass is over 3, so their motion that way would be by hopping, and band transport's values along it aren't to be believed. At 900 K the holes' free path is no more than an atomic spacing, so the Boltzmann equation fails there, with all that rests on it. Two of the holes' bands meet within 0.1 eV of the edge. The series rounds such a crossing, which can move the mass by more than its error bar. The error bar on zT also has that of the lattice's conductivity, 17% at 300 K and taken as the same share when hot, added in quadrature. A power factor is only as good as the mobility, whose limits it shares, and so is zT. The bands are taken as rigid, and as they are at 0 K. Whether the crystal can be doped so far, or survives these temperatures, isn't decided here.

Further known sources of error: a numerical error that none of the above covers.
